# Inelastic neutron scattering: KTl2Zn12Ag6Au3F36, polymorph F1-3

The nominal charges in KTl2Zn12Ag6Au3F36 are K +1, Tl +1, Zn +2, Ag +1, Au +1 and F -1.

The phonons here are calculated in the learned interatomic potential that was used for the structure search.

A neutron that creates a phonon loses that phonon's energy, so the scattering at each momentum transfer Q maps the spectrum. For one mode of angular frequency ω and eigenvector e, the strength is |Σ b·exp(−Q·U·Q/2)·(Q·e)/√m|²·(n + 1)·ħ/(2ω). Σ runs over the primitive cell's N atoms, b is the natural element's coherent scattering length in pymatgen's table, U the atom's mean square displacement, m its mass and n the mode's occupation. The dynamical matrix is taken at Q with the atoms' positions in its phases, so e already holds the phase factor through which the atoms interfere. S(Q, E) is the sum of the strengths in an energy bin, averaged over the directions of Q, and divided by N and by the bin's width. Modes under 0.1 THz are left out.

## Polymorph F1-3

The phonons are the learned potential's, from a supercell of 3120 atoms. In each of 40 shells of Q, 0.25 1/Å thick, 100 vectors were drawn at random. The table gives S(Q, E) in thousandths of fm² per meV and atom, averaged over ranges of Q in 1/Å. Empty rows are skipped. Below the optical modes the scattering comes from few of the vectors, and is the least sure. Warming fills the low modes, but its thermal factor also weakens every one-phonon line, so the warm spectrum can lie under the cold one at high energies.

| Energy (meV) | 20 K, Q 0 to 2 | 20 K, Q 2 to 4 | 20 K, Q 4 to 6 | 20 K, Q 6 to 8 | 20 K, Q 8 to 10 | 300 K, Q 2 to 10 |
| --- | --- | --- | --- | --- | --- | --- |
| 0.0 to 1.7 | 1.0 | 27.3 | 73.8 | 94.1 | 103.8 | 320.5 |
| 1.7 to 3.5 | 2.2 | 35.1 | 71.1 | 152.7 | 189.8 | 291.9 |
| 3.5 to 5.2 | 3.2 | 35.4 | 87.0 | 179.1 | 233.4 | 305.1 |
| 5.2 to 6.9 | 2.8 | 38.8 | 91.1 | 180.6 | 224.6 | 272.0 |
| 6.9 to 8.7 | 2.5 | 36.3 | 82.3 | 164.4 | 238.7 | 239.7 |
| 8.7 to 10.4 | 2.0 | 27.3 | 59.5 | 107.7 | 151.1 | 138.2 |
| 10.4 to 12.2 | 1.4 | 24.2 | 52.2 | 106.7 | 141.5 | 122.2 |
| 12.2 to 13.9 | 2.1 | 29.3 | 65.1 | 131.6 | 184.8 | 143.4 |
| 13.9 to 15.6 | 1.8 | 27.8 | 63.2 | 133.2 | 189.5 | 131.1 |
| 15.6 to 17.4 | 1.9 | 27.9 | 66.1 | 125.7 | 166.8 | 112.3 |
| 17.4 to 19.1 | 2.2 | 26.6 | 62.3 | 115.9 | 156.7 | 97.4 |
| 19.1 to 20.8 | 2.4 | 21.8 | 52.9 | 96.1 | 139.7 | 78.9 |
| 20.8 to 22.6 | 2.9 | 26.7 | 67.8 | 122.7 | 167.0 | 93.0 |
| 22.6 to 24.3 | 2.9 | 25.9 | 64.9 | 117.4 | 172.7 | 88.4 |
| 24.3 to 26.0 | 2.4 | 19.9 | 49.0 | 85.0 | 128.1 | 62.2 |
| 26.0 to 27.8 | 2.0 | 16.5 | 45.5 | 77.9 | 107.9 | 53.4 |
| 27.8 to 29.5 | 2.0 | 15.3 | 39.3 | 73.9 | 101.3 | 48.0 |
| 29.5 to 31.3 | 2.0 | 16.3 | 41.2 | 73.7 | 100.8 | 47.8 |
| 31.3 to 33.0 | 2.4 | 16.2 | 46.3 | 80.7 | 112.6 | 51.3 |
| 33.0 to 34.7 | 1.9 | 15.1 | 40.4 | 66.2 | 104.1 | 44.6 |
| 34.7 to 36.5 | 1.4 | 12.0 | 31.8 | 52.7 | 82.8 | 34.6 |
| 36.5 to 38.2 | 1.3 | 8.6 | 23.4 | 41.4 | 62.2 | 25.8 |
| 38.2 to 39.9 | 1.2 | 9.5 | 22.6 | 37.9 | 61.1 | 25.0 |
| 39.9 to 41.7 | 1.8 | 10.0 | 26.7 | 45.3 | 65.5 | 27.9 |
| 41.7 to 43.4 | 2.2 | 9.9 | 29.8 | 46.7 | 67.0 | 28.4 |
| 43.4 to 45.1 | 1.7 | 7.7 | 21.3 | 34.7 | 51.0 | 20.9 |
| 45.1 to 46.9 | 1.3 | 6.0 | 17.3 | 29.2 | 46.7 | 18.1 |
| 46.9 to 48.6 | 1.8 | 7.1 | 18.5 | 32.0 | 52.5 | 19.8 |
| 48.6 to 50.4 | 1.5 | 6.6 | 16.5 | 25.8 | 43.0 | 16.3 |
| 50.4 to 52.1 | 1.1 | 4.8 | 13.4 | 20.7 | 31.2 | 12.2 |
| 52.1 to 53.8 | 1.3 | 4.9 | 14.4 | 21.4 | 33.0 | 12.5 |
| 53.8 to 55.6 | 1.4 | 5.0 | 12.3 | 21.9 | 34.1 | 12.5 |
| 55.6 to 57.3 | 1.4 | 6.0 | 14.5 | 24.4 | 36.7 | 14.2 |
| 57.3 to 59.0 | 1.5 | 5.0 | 12.1 | 21.3 | 30.9 | 12.0 |
| 59.0 to 60.8 | 0.6 | 2.1 | 5.6 | 10.0 | 11.8 | 5.2 |
| 60.8 to 62.5 | 0.8 | 2.8 | 7.5 | 14.0 | 19.2 | 7.1 |
| 62.5 to 64.2 | 0.3 | 1.3 | 3.5 | 5.4 | 9.4 | 3.1 |
| 64.2 to 66.0 | 0.3 | 1.2 | 3.2 | 4.1 | 6.5 | 2.5 |
| 66.0 to 67.7 | 0.1 | 0.2 | 0.7 | 1.8 | 1.9 | 0.7 |

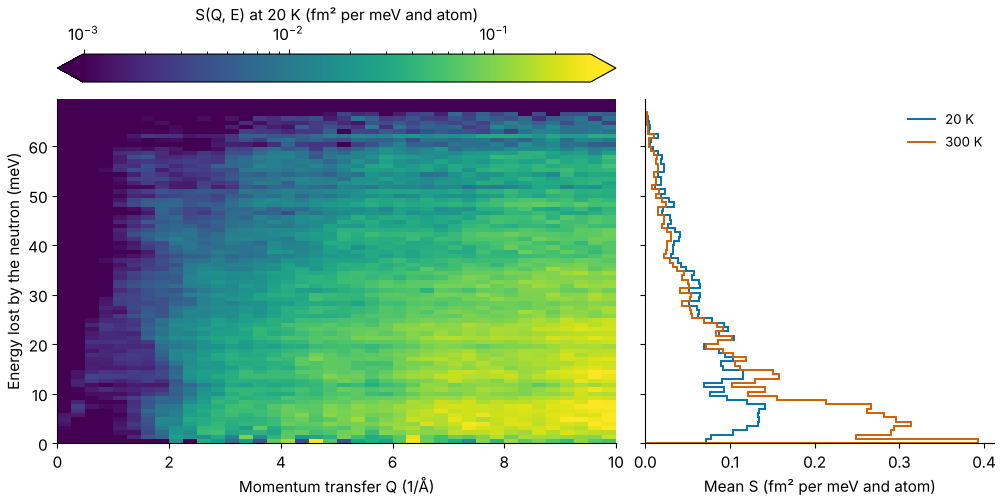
The coherent one-phonon scattering by a powder of F1-3 at 20 K (left, on a logarithmic scale), and its mean over Q from 2 to 10 1/Å at two temperatures (right). The speckle comes from sampling 100 vectors in each shell of Q.

These are the peaks of the mean spectrum at 20 K. A peak is a bin, 0.87 meV wide, that stands over three combined standard errors above the dip between it and any higher one. The search starts after the first bin that lies wholly above 0.1 THz, and at most the ten highest are listed.

| Energy (meV) | THz | S (fm² per meV and atom) | Standard error of S over ten batches of directions |
| --- | --- | --- | --- |
| 7.4 | 1.78 | 0.1410 | ±0.0017 |
| 10.9 | 2.62 | 0.0926 | ±0.0033 |
| 14.3 | 3.46 | 0.1156 | ±0.0031 |
| 16.9 | 4.09 | 0.1036 | ±0.0022 |
| 21.3 | 5.14 | 0.1050 | ±0.0018 |
| 23.0 | 5.56 | 0.0981 | ±0.0013 |
| 30.0 | 7.24 | 0.0650 | ±0.0016 |
| 31.7 | 7.66 | 0.0649 | ±0.0015 |
| 42.1 | 10.18 | 0.0411 | ±0.0012 |
| 48.2 | 11.65 | 0.0339 | ±0.0009 |

## Limits

As a test, six supercells were drawn from the harmonic phonons' own distribution of displacements, with zero-point motion. This is the rms force that the harmonic constants miss in them, as a share of the whole, at the first of 100, 300 and 600 K where it passes 40%. The test's supercell is smaller than the phonons', and has harmonic constants of its own. A large share need not shift an element's mean frequency much.

| T (K) | All atoms of F1-3 | F | K | Zn | Ag | Au | Tl |
| --- | --- | --- | --- | --- | --- | --- | --- |
| 300 | 41% | 39% | 33% | 34% | 71% | 25% | 45% |

The bars cover the sampling alone. Incoherent scattering, absorption, scattering by several phonons and the modes' widths are left out, as is which Q and E an instrument can reach. With the force constants interpolated between the supercell's own wave vectors, F1-3 has imaginary modes down to 0.24i THz, which are left out of any sum that meets them. At q = (1/2, 0, 1/2) in the conventional cell's reciprocal axes, interpolation gives 0.24i THz, and a supercell that holds that wave vector gives 0.22i THz. So the potential has a weak instability there, and values that hang on the lowest modes are unsure. In F1-3 41% of the rms force at 300 K isn't harmonic, so its values at that temperature and above are rough. No separate long-range electric term is added to the phonons, so the splitting of longitudinal from transverse optical modes is missing at Γ and rough near it.
